# Adsorption of small molecules: Ce2CuSi3S9F, polymorph F1

The nominal charges in Ce2CuSi3S9F are Ce +3, Cu +1, Si +4, S -2 and F -1.

## Set-up

The slabs are cut from polymorph F1, in its state F1-1, as DFT relaxed it. Its indices are those of the surface energies.

The adsorption energy is E = E_both − E_slab − E_molecule, which is negative where the molecule binds. It bears on how the crystal takes to air, and on its use as a sensor or a catalyst.

The face is (0 −1 0), on its best cut. It is the upper side of the (010) slab, whose other side differs and isn't searched. It is in a slab of 64 atoms whose surface cell is 7.08 by 9.62 Å at 107.9°, with one molecule in it. The sites are searched in PET-MAD, an open machine-learned potential trained on r²SCAN, with the D3 dispersion correction added. In each try the molecule is turned at random, lowered at a random place until it touches, and relaxed together with 4 of the slab's atoms. Those over 4 Å under the top are held. So are the magnetic atoms and their nearest neighbours, out to 1.15 times each one's shortest distance, where PET-OMat had relaxed them, since PET-MAD has no spin. Any binding to them is therefore unsure, in either direction. Water is also started split, as OH and H. A molecule counts as split if its own bonds have changed. After each try the molecule is taken away and the face relaxed again. If that lies over 0.05 eV under the clean face, the molecule has also set off a change of the face, and E_slab is the changed face's energy. A try doesn't count if it gains over 6 eV, if it only swaps an H with the slab, or if the molecule or a piece of it ends over 4.5 Å from the slab.

## The search

PET-MAD returned −393.6371 eV for the clean slab, and the following for the molecules alone.

| Molecule | Energy (eV) | Bonds (Å) |
| --- | --- | --- |
| H₂O | −15.3019 | O–H 0.96, O–H 0.96 |
| CO₂ | −24.7570 | C–O 1.16, C–O 1.16 |
| CO | −16.0395 | O–C 1.13 |
| NH₃ | −20.7768 | N–H 1.01, N–H 1.01, N–H 1.01 |

### H₂O

The contacts are the shortest distance from each of the molecule's elements to the slab, and name the molecule's atom first. The height is its mean above the face's outermost atom.

| Started | Ended | Energy (eV) | E_slab (eV) | Adsorption energy (eV) | Its bonds (Å) | Closest contacts (Å) | Height (Å) | Face's largest move (Å) | Counts |
| --- | --- | --- | --- | --- | --- | --- | --- | --- | --- |
| whole | whole | −409.6573 | −393.6371 | −0.718 | O–H 0.96, O–H 0.97 | H–S 2.35, O–Ce 2.73 | 1.02 | 0.03 | yes |
| whole | whole | −409.6569 | −393.6371 | −0.718 | O–H 0.96, O–H 0.97 | H–S 2.35, O–Ce 2.73 | 1.02 | 0.07 | yes |
| whole | whole | −409.6568 | −393.6371 | −0.718 | O–H 0.96, O–H 0.97 | H–S 2.36, O–Ce 2.73 | 1.03 | 0.05 | yes |
| whole | whole | −409.6566 | −393.6371 | −0.718 | O–H 0.96, O–H 0.97 | H–S 2.36, O–Ce 2.73 | 1.02 | 0.07 | yes |
| split | whole | −409.6564 | −393.6371 | −0.717 | O–H 0.96, O–H 0.97 | H–S 2.36, O–Ce 2.74 | 1.02 | 0.03 | yes |
| whole | whole | −409.6557 | −393.6371 | −0.717 | O–H 0.96, O–H 0.97 | H–S 2.38, O–Ce 2.74 | 1.04 | 0.05 | yes |
| whole | whole | −409.6546 | −393.6371 | −0.716 | O–H 0.96, O–H 0.97 | H–S 2.38, O–Ce 2.74 | 1.01 | 0.03 | yes |
| whole | whole | −409.5589 | −393.6371 | −0.620 | O–H 0.96, O–H 0.97 | O–Cu 2.11, H–S 2.49 | 0.03 | 0.80 | yes |
| whole | whole | −409.5351 | −393.6371 | −0.596 | O–H 0.96, O–H 0.97 | O–Cu 2.15, H–Cu 2.58 | 0.18 | 0.80 | yes |
| whole | whole | −409.5286 | −393.6371 | −0.590 | O–H 0.96, O–H 0.97 | O–Cu 2.16, H–S 2.53 | 0.33 | 0.79 | yes |
| whole | whole | −409.5181 | −393.6371 | −0.579 | O–H 0.96, O–H 0.97 | O–Cu 2.15, H–S 2.62 | 0.92 | 0.53 | yes |
| split | whole | −409.5179 | −393.6371 | −0.579 | O–H 0.96, O–H 0.97 | O–Cu 2.18, H–S 2.58 | 0.87 | 0.56 | yes |
| whole | whole | −409.5174 | −393.6371 | −0.578 | O–H 0.96, O–H 0.97 | O–Cu 2.18, H–S 2.54 | 0.83 | 0.56 | yes |
| whole | whole | −409.4564 | −393.6371 | −0.517 | O–H 0.96, O–H 0.97 | O–Cu 2.15, H–Cu 2.65 | 1.13 | 0.65 | yes |
| whole | whole | −409.0396 | −393.6371 | −0.101 | O–H 0.96, O–H 0.96 | H–S 2.57, O–S 3.51 | 3.02 | 0.15 | yes |
| split | whole | −409.0261 | −393.6371 | −0.087 | O–H 0.96, O–H 0.98 | O–Cu 1.98, H–S 2.30 | 1.18 | 2.60 | yes |
| whole | whole | −409.0051 | −393.6371 | −0.066 | O–H 0.96, O–H 0.96 | H–S 2.82, O–S 3.59 | 3.20 | 0.02 | yes |
| split | split | −408.2388 | −393.6371 | 0.700 | O–H 0.96 | H–Cu 1.54, O–Ce 2.14 | −0.32 | 0.65 | yes |
| split | split | −407.8253 | −393.6371 | 1.114 | O–H 0.98 | O–Si 1.62, H–Ce 2.00 | 0.75 | 1.36 | yes |
| split | split | −407.7670 | −393.6371 | 1.172 | O–H 0.96 | H–Cu 1.47, O–Cu 1.91 | −0.62 | 0.69 | yes |
| split | split | −407.7566 | −393.6371 | 1.182 | O–H 0.96 | H–Cu 1.51, O–Cu 1.93 | −1.17 | 1.18 | yes |
| split | split | −407.7455 | −393.6371 | 1.194 | O–H 0.96 | H–S 1.36, O–Ce 2.19 | 0.58 | 0.33 | yes |
| split | split | −407.7451 | −393.6371 | 1.194 | O–H 0.96 | H–S 1.36, O–Ce 2.19 | 0.58 | 0.33 | yes |
| split | split | −407.6646 | −393.6371 | 1.274 | O–H 0.96 | H–S 1.35, O–Cu 1.80 | 0.50 | 1.64 | yes |
| split | split | −407.4319 | −393.6371 | 1.507 | O–H 0.96 | H–S 1.39, O–Ce 2.16 | −0.18 | 0.19 | yes |
| split | split | −407.0056 | −393.6371 | 1.933 | O–H 0.97 | H–Cu 1.61, O–S 1.71 | 0.30 | 2.04 | yes |
| split | split | −406.9074 | −393.6371 | 2.032 | O–H 0.97 | H–Cu 1.61, O–S 1.72 | 0.56 | 2.04 | yes |
| split | split | −406.4357 | −393.6371 | 2.503 | O–H 0.98 | H–Cu 1.57, O–Cu 2.23 | −0.13 | 0.91 | yes, though still falling |

### CO₂

| Started | Ended | Energy (eV) | E_slab (eV) | Adsorption energy (eV) | Its bonds (Å) | Closest contacts (Å) | Height (Å) | Face's largest move (Å) | Counts |
| --- | --- | --- | --- | --- | --- | --- | --- | --- | --- |
| whole | whole | −418.9393 | −393.6371 | −0.545 | C–O 1.16, C–O 1.17 | O–S 3.01, C–S 3.27 | 1.98 | 0.04 | yes |
| whole | whole | −418.9353 | −393.6371 | −0.541 | C–O 1.16, C–O 1.16 | O–S 3.03, C–S 3.12 | 1.74 | 0.05 | yes |
| whole | whole | −418.9345 | −393.6371 | −0.540 | C–O 1.16, C–O 1.16 | O–S 3.11, C–S 3.24 | 1.63 | 0.06 | yes |
| whole | whole | −418.9278 | −393.6371 | −0.534 | C–O 1.16, C–O 1.17 | O–S 3.02, C–S 3.06 | 1.92 | 0.09 | yes |
| whole | whole | −418.9252 | −393.6371 | −0.531 | C–O 1.16, C–O 1.17 | O–S 3.01, C–S 3.17 | 1.80 | 0.13 | yes |
| whole | whole | −418.8902 | −393.6371 | −0.496 | C–O 1.16, C–O 1.16 | C–Cu 3.25, O–S 3.34 | 1.23 | 0.10 | yes |
| whole | whole | −418.8803 | −393.6371 | −0.486 | C–O 1.16, C–O 1.16 | C–Cu 3.14, O–Cu 3.30 | 1.45 | 0.09 | yes |
| whole | whole | −418.8753 | −393.6371 | −0.481 | C–O 1.16, C–O 1.16 | O–S 2.95, C–S 3.29 | 1.56 | 0.13 | yes |
| whole | whole | −418.8636 | −393.6371 | −0.470 | C–O 1.16, C–O 1.16 | O–Cu 2.97, C–Cu 3.23 | 1.98 | 0.09 | yes |
| whole | whole | −418.8522 | −393.6371 | −0.458 | C–O 1.16, C–O 1.16 | O–Cu 3.06, C–S 3.32 | 0.97 | 0.22 | yes |
| whole | whole | −418.8446 | −393.6371 | −0.451 | C–O 1.16, C–O 1.16 | C–S 3.37, O–S 3.51 | 1.83 | 0.15 | yes |
| whole | whole | −418.8041 | −393.6371 | −0.410 | C–O 1.16, C–O 1.17 | O–Cu 2.69, C–Cu 3.34 | 2.09 | 0.13 | yes |
| whole | whole | −418.7823 | −393.6371 | −0.388 | C–O 1.16, C–O 1.16 | C–S 3.36, O–S 3.39 | 3.28 | 0.05 | yes |
| whole | whole | −418.7714 | −393.6371 | −0.377 | C–O 1.16, C–O 1.16 | C–S 3.55, O–S 3.65 | 3.27 | 0.01 | yes |

### CO

| Started | Ended | Energy (eV) | E_slab (eV) | Adsorption energy (eV) | Its bonds (Å) | Closest contacts (Å) | Height (Å) | Face's largest move (Å) | Counts |
| --- | --- | --- | --- | --- | --- | --- | --- | --- | --- |
| whole | whole | −410.6547 | −393.6371 | −0.978 | O–C 1.13 | C–Cu 1.84, O–Cu 2.97 | 1.64 | 0.93 | yes |
| whole | whole | −410.5953 | −393.6371 | −0.919 | O–C 1.13 | C–Cu 1.84, O–Cu 2.97 | 1.81 | 1.00 | yes |
| whole | whole | −410.5827 | −393.6371 | −0.906 | O–C 1.13 | C–Cu 1.83, O–Cu 2.96 | 1.04 | 1.09 | yes |
| whole | whole | −409.8931 | −393.6371 | −0.217 | O–C 1.13 | C–Cu 3.41, O–S 3.44 | 1.48 | 0.13 | yes |
| whole | whole | −409.8899 | −393.6371 | −0.213 | O–C 1.13 | O–S 3.31, C–S 3.59 | 1.72 | 0.11 | yes |
| whole | whole | −409.8716 | −393.6371 | −0.195 | O–C 1.13 | C–S 3.36, O–S 3.77 | 2.06 | 0.05 | yes |
| whole | whole | −409.8694 | −393.6371 | −0.193 | O–C 1.13 | O–S 3.42, C–S 3.57 | 1.98 | 0.06 | yes |
| whole | whole | −409.8649 | −393.6371 | −0.188 | O–C 1.13 | C–Cu 3.41, O–Cu 4.12 | 2.20 | 0.00 | yes, though still falling |
| whole | whole | −409.8637 | −393.6371 | −0.187 | O–C 1.13 | O–S 3.61, C–S 3.78 | 2.23 | 0.02 | yes |
| whole | whole | −409.8562 | −393.6371 | −0.180 | O–C 1.13 | C–S 3.67, O–S 3.89 | 1.94 | 0.12 | yes |
| whole | whole | −409.8543 | −393.6371 | −0.178 | O–C 1.13 | C–S 3.52, O–S 3.57 | 2.01 | 0.05 | yes |
| whole | whole | −409.8519 | −393.6371 | −0.175 | O–C 1.13 | C–S 3.39, O–S 3.53 | 1.97 | 0.03 | yes |
| whole | whole | −409.7969 | −393.6371 | −0.120 | O–C 1.13 | C–S 3.47, O–S 3.59 | 3.39 | 0.05 | yes |
| whole | whole | −409.7855 | −393.6371 | −0.109 | O–C 1.13 | C–S 4.14, O–S 5.00 | 4.04 | 0.10 | yes, though still falling |

### NH₃

| Started | Ended | Energy (eV) | E_slab (eV) | Adsorption energy (eV) | Its bonds (Å) | Closest contacts (Å) | Height (Å) | Face's largest move (Å) | Counts |
| --- | --- | --- | --- | --- | --- | --- | --- | --- | --- |
| whole | whole | −415.3467 | −393.6371 | −0.933 | N–H 1.01, N–H 1.02, N–H 1.02 | N–Cu 2.03, H–Cu 2.56 | 0.56 | 0.96 | yes |
| whole | whole | −415.3292 | −393.6371 | −0.915 | N–H 1.01, N–H 1.01, N–H 1.01 | N–Cu 2.07, H–Cu 2.59 | 1.18 | 0.68 | yes |
| whole | whole | −415.3229 | −393.6371 | −0.909 | N–H 1.01, N–H 1.02, N–H 1.02 | N–Cu 2.04, H–Cu 2.58 | 0.51 | 0.93 | yes |
| whole | whole | −415.2850 | −393.6371 | −0.871 | N–H 1.01, N–H 1.02, N–H 1.02 | N–Cu 2.04, H–Cu 2.56 | 1.15 | 0.89 | yes |
| whole | whole | −415.2034 | −393.6371 | −0.790 | N–H 1.01, N–H 1.01, N–H 1.01 | H–S 2.64, N–Ce 2.85 | 1.03 | 0.02 | yes |
| whole | whole | −415.2034 | −393.6371 | −0.790 | N–H 1.01, N–H 1.01, N–H 1.01 | H–S 2.63, N–Ce 2.84 | 1.03 | 0.03 | yes |
| whole | whole | −415.2028 | −393.6371 | −0.789 | N–H 1.01, N–H 1.01, N–H 1.01 | H–S 2.61, N–Ce 2.84 | 1.03 | 0.02 | yes |
| whole | whole | −415.2002 | −393.6371 | −0.786 | N–H 1.01, N–H 1.01, N–H 1.01 | H–S 2.65, N–S 2.83 | 1.01 | 0.01 | yes |
| whole | whole | −415.1949 | −393.6371 | −0.781 | N–H 1.01, N–H 1.01, N–H 1.01 | H–S 2.59, N–Ce 2.84 | 1.07 | 0.03 | yes |
| whole | whole | −414.6635 | −393.6371 | −0.250 | N–H 1.01, N–H 1.01, N–H 1.01 | H–Cu 2.71, N–Cu 3.26 | 0.60 | 0.17 | yes |
| whole | whole | −414.5267 | −393.6371 | −0.113 | N–H 1.01, N–H 1.01, N–H 1.01 | H–Cu 2.69, N–Cu 3.65 | 2.21 | 0.14 | yes |
| whole | whole | −414.5203 | −393.6371 | −0.106 | N–H 1.01, N–H 1.01, N–H 1.01 | H–S 2.88, N–S 3.45 | 2.22 | 0.10 | yes |
| whole | whole | −414.4580 | −393.6371 | −0.044 | N–H 1.01, N–H 1.01, N–H 1.01 | H–S 2.97, N–S 3.54 | 3.24 | 0.02 | yes |
| whole | whole | −414.4474 | −393.6371 | −0.034 | N–H 1.01, N–H 1.01, N–H 1.01 | H–S 2.96, N–S 3.78 | 3.76 | 0.02 | yes |

For the most strongly bound try, CO, E = −410.6547 − (−393.6371) − (−16.0395) = −0.978 eV. The whole search took 6 minutes on a machine with 60 CPU cores.

## Result

| Molecule | PET-MAD (eV) | Closest contacts (Å) |
| --- | --- | --- |
| CO | −0.98 | C–Cu 1.84, O–Cu 2.97 |
| NH₃ | −0.93 | N–Cu 2.03, H–Cu 2.56 |
| H₂O | −0.72 | H–S 2.35, O–Ce 2.73 |
| CO₂ | −0.55 | O–S 3.01, C–S 3.27 |
| H₂O, split | 0.70 | H–Cu 1.54, O–Ce 2.14 |

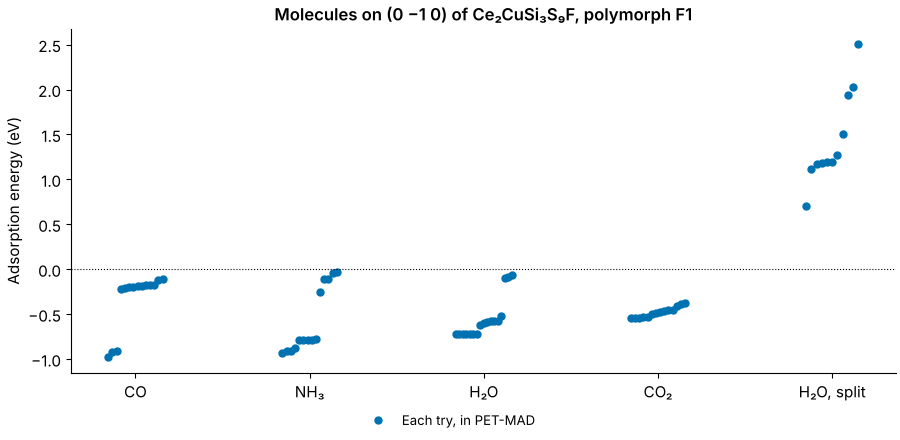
The adsorption energy at the end of each try that counts. Below zero the molecule is bound.

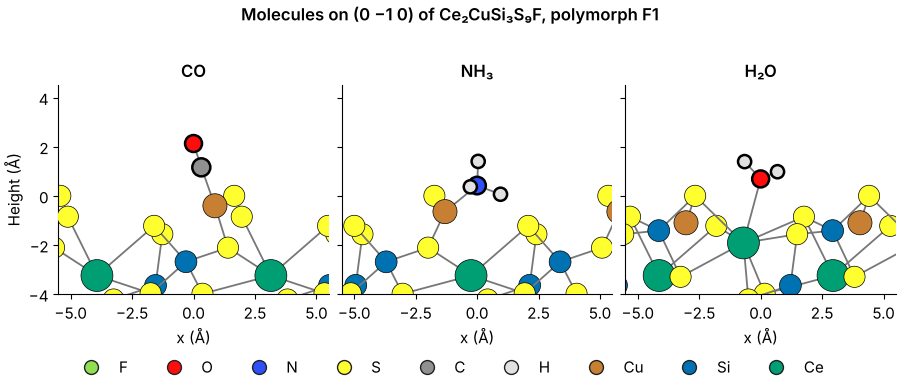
The geometries of the most strongly bound molecules in PET-MAD, seen along y, with a slice of the slab 7.2 Å deep. The molecule's atoms have heavy outlines and are drawn in front, and heights are from the face's outermost atom, which can lie outside the slice.

## Limits

These are static energies at 0 K for one molecule in each cell, with no zero-point energy or entropy. No barrier to splitting was calculated, and a search from random starts can miss the lowest site. Molecules with a spin, such as O₂, were left out, as PET-MAD has none. CO₂ was only started straight, and its lowest try stayed nearly so. Bent and bonded to the face, it might bind far more strongly. No try has a value in DFT, so these have no error bar.

## Warnings and later runs

These are from the report's output for this calculation, and apply here too.

PET-MAD usually overbinds CO₂. On other faces, DFT bound it more weakly in 95% of 257 checks, by a median of 0.15 eV, or 28%.
